# Growing a film: the amorphous limit and substrates: Ba12Mg7Be2As6Cl24, polymorph F1

The nominal charges in Ba12Mg7Be2As6Cl24 are Ba +2, Mg +2, Be +2, As -3 and Cl -1.

Five copies of S1, of 102 atoms each, were melted in the learned potential at 3200 K, which is superheated and no melting point, and held there for 8 ps. Each liquid was relaxed as it stood, and also cooled from 2400 to 640 K at 55 K/ps and then relaxed.

To melt it, the crystal was expanded and heated in steps. The slowest element's mean square displacement in each step, as the median of the five, and then in each held liquid over its second half:
```
1200 K  0.59 Å²
1600 K  0.89 Å²
2000 K  2.83 Å²
2500 K  3.81 Å²
3200 K  8.58 Å²
in the liquids: 12.4 22.2 18.7 27.0 22.9 Å²
```

Energies in meV/atom at 0 K. Strongest Bragg peak (S1 has 0.87; above 0.5 not counted as a glass). Share of the nominal anions bonded to another one.
```
melt  quench   E - E(S1)  V/V(S1)  Bragg peak  paired anions
   1  at once     +119.4     1.03        0.20           0.03
   2  at once     +137.4     1.05        0.20           0.07
   3  at once     +126.3     1.04        0.19           0.03
   4  at once     +167.4     1.04        0.19           0.07
   5  at once     +117.7     1.07        0.19           0.00
   1  cooled       +96.7     1.04        0.19           0.00
   2  cooled       +83.8     1.05        0.16           0.00
   3  cooled       +75.1     1.04        0.19           0.00
   4  cooled       +91.1     1.03        0.17           0.00
   5  cooled       +75.8     1.03        0.15           0.00
at once: 5 glasses, lowest +117.7, mean +133.6, standard deviation 20.4
cooled: 5 glasses, lowest +75.1, mean +84.5, standard deviation 9.4
```

The samples are small and were cooled in picoseconds, so a real amorphous film would lie lower, and the limit is an upper bound. The standard deviation is between melts, and leaves out the error of the potential. Only lattices were compared, with nothing calculated of the interface or of reactions at it. Matches in large cells often arise by chance.

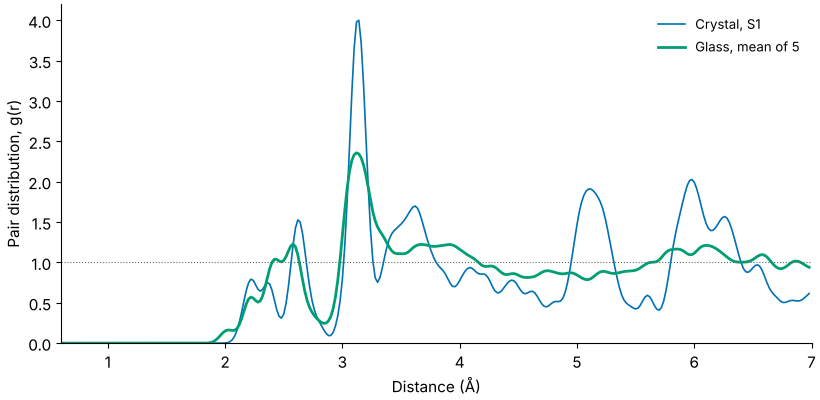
The pair distribution of all atoms in S1 and in the cooled glasses, broadened by 0.05 Å.

Each close polymorph's matches follow. Planes are indexed in the conventional cell on the first line, and a positive strain stretches the film.

```
F1: P1, a b c 7.140 11.744 17.306, angles 89.5 86.7 89.6, from DFT, at this ordering's positions with shared sites taken as one
substrates that match: 0 of 29
```

```
S34: P1, a b c 9.000 9.155 18.854, angles 86.7 87.0 61.3, from DFT
substrate  face        film plane  cells, film:substrate  area (Å²)  film's strains (%)
Cu         (1 1 1)     (0 0 1)                      1:13       71.4  +1.01 -2.24
SiC        (0 0 0 1)   (0 0 1)                       1:9       73.6  +2.61 -0.69
CdTe       (1 1 1)     (0 0 1)                       1:4       73.7  +2.65 -0.66
substrates that match: 3 of 29
```

```
F2: P1, a b c 7.198 11.781 17.414, angles 82.5 84.7 89.1, from DFT, at this ordering's positions with shared sites taken as one
substrates that match: 0 of 29
```

```
F3: P1, a b c 7.122 11.761 17.561, angles 82.3 84.2 88.9, from DFT, at this ordering's positions with shared sites taken as one
substrate  face        film plane  cells, film:substrate  area (Å²)  film's strains (%)
Ge         (1 1 1)     (0 0 1)                       1:6       83.1  +2.17 -2.93
substrates that match: 1 of 29
```

```
S11: P1, a b c 7.135 11.729 17.666, angles 83.4 83.8 89.9, from DFT
substrate  face        film plane  cells, film:substrate  area (Å²)  film's strains (%)
Ge         (1 1 1)     (0 0 1)                       1:6       83.1  +2.27 -2.94
substrates that match: 1 of 29
```

```
S10: P1, a b c 7.137 11.670 17.439, angles 86.7 85.9 90.0, from DFT
substrate  face        film plane  cells, film:substrate  area (Å²)  film's strains (%)
Ge         (1 1 1)     (0 0 1)                       1:6       83.1  +2.78 -2.97
substrates that match: 1 of 29
```

```
S6: P1, a b c 7.095 11.595 17.991, angles 81.9 85.9 89.2, from DFT
substrates that match: 0 of 29
```

```
S7: P1, a b c 7.120 11.609 17.918, angles 81.9 87.0 88.9, from DFT
substrates that match: 0 of 29
```

```
S12: P1, a b c 7.106 11.577 18.235, angles 79.9 84.3 88.7, from DFT
substrates that match: 0 of 29
```

Those substrates' conventional cells, in Å, as relaxed in r²SCAN+rVV10:
```
Cu       Fm-3m     3.561 3.561 3.561
SiC      P6_3mc    3.074 3.074 10.063
CdTe     F-43m     6.523 6.523 6.523
Ge       Fd-3m     5.654 5.654 5.654
```
